# The orderings of CeCr2AgO8 on framework F3

The nominal charges in CeCr2AgO8 are Ce +3, Cr +6, Ag +1 and O -2. This lists ways in which its elements can be arranged on one framework, each relaxed, atoms and cell together. These energies come from a learned interatomic potential, not from DFT, and are for static structures at zero pressure.

Framework F3 was taken from state S7. In its cell of 48 atoms, Ag and Ce share sites, which gives 70 arrangements. With the shared sites taken as alike it has space group I41/amd, and 16 symmetry operations map the cell on itself. Symmetry leaves 13 distinct ones, and all were relaxed.

The mean cell, in Å and degrees: a 7.188, b 9.700, c 10.949, α 110.5, β 71.1, γ 90.5
Its other atoms, in fractional coordinates:
Cr 0.159 0.406 0.187
Cr 0.097 0.845 0.311
Cr 0.404 0.655 0.689
Cr 0.341 0.094 0.813
Cr 0.658 0.905 0.188
Cr 0.597 0.345 0.310
Cr 0.903 0.156 0.689
Cr 0.842 0.594 0.813
O 0.742 0.310 0.388
O 0.078 0.506 0.354
O 0.663 0.727 0.173
O 0.875 0.804 0.388
O 0.181 0.747 0.141
O 0.015 0.448 0.107
O 0.881 0.945 0.109
O 0.592 0.521 0.319
O 0.483 0.054 0.894
O 0.321 0.753 0.858
O 0.908 0.981 0.678
O 0.620 0.553 0.894
O 0.423 0.994 0.645
O 0.758 0.192 0.612
O 0.625 0.695 0.610
O 0.835 0.771 0.830
O 0.240 0.808 0.390
O 0.577 0.002 0.357
O 0.165 0.230 0.169
O 0.377 0.306 0.386
O 0.682 0.249 0.140
O 0.513 0.946 0.109
O 0.382 0.446 0.106
O 0.090 0.020 0.322
O 0.983 0.553 0.895
O 0.818 0.255 0.860
O 0.410 0.480 0.676
O 0.118 0.054 0.893
O 0.924 0.496 0.646
O 0.262 0.692 0.609
O 0.124 0.195 0.613
O 0.334 0.271 0.829
The shared sites:
1 0.721 0.468 0.060
2 0.534 0.781 0.438
3 0.967 0.720 0.563
4 0.778 0.031 0.939
5 0.221 0.969 0.061
6 0.034 0.281 0.438
7 0.466 0.218 0.562
8 0.280 0.530 0.938

Each line gives the elements on the shared sites in that order, the space group before relaxing if it isn't P1, the number of arrangements that symmetry makes the same as this one, the relaxed volume in Å³/atom, and the energy in meV per atom above the lowest state of CeCr2AgO8 that the search found. 

Ag Ce Ce Ce Ce Ag Ag Ag, C2/m, ×4, 14.36, +22.1
Ag Ce Ag Ce Ag Ce Ag Ce, I-4m2, ×2, 14.31, +11.2
Ce Ce Ag Ce Ce Ag Ag Ag, Cm, ×8, 14.16, +14.3
Ag Ce Ag Ce Ag Ag Ce Ce, Cm, ×8, 14.26, +15.5
Ag Ce Ag Ce Ag Ce Ce Ag, Cm, ×8, 14.09, +17.6
Ag Ag Ce Ce Ag Ag Ce Ce, C2/m, ×2, 14.29, +11.1
Ag Ce Ce Ce Ag Ag Ce Ag, Cm, ×8, 14.31, +18.0
Ce Ce Ag Ce Ag Ag Ce Ag, C2/m, ×4, 14.27, +20.0
Ce Ce Ag Ag Ag Ag Ce Ce, C2/m, ×4, 14.33, +10.4
Ce Ce Ag Ce Ag Ag Ag Ce, Cm, ×8, 14.33, +11.1
Ag Ce Ag Ce Ce Ce Ag Ag, Cm, ×8, 14.32, +16.9
Ag Ce Ag Ce Ce Ag Ce Ag, C2/m, ×4, 13.93, +23.3
Ce Ag Ag Ce Ce Ag Ag Ce, C2/m, ×2, 13.68, +2.1

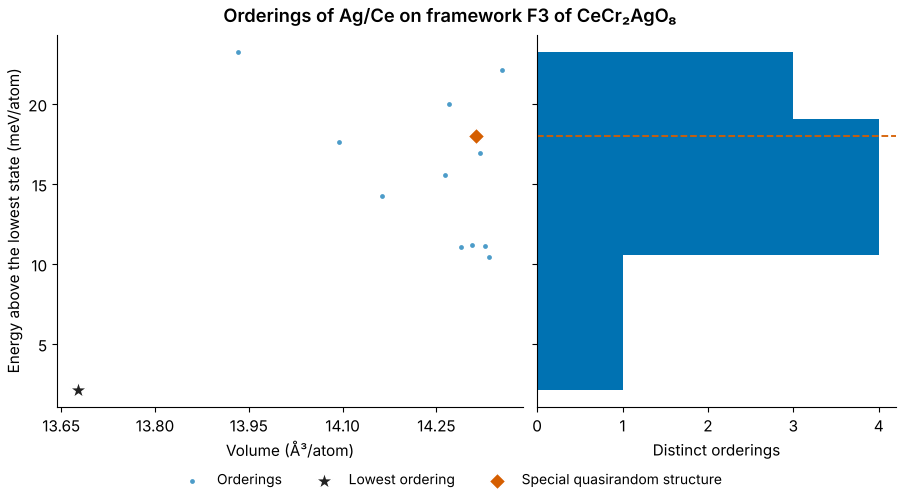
The 13 distinct orderings of Ag/Ce in the 48-atom cell of framework F3 lie from +2.1 to +23.3 meV/atom once relaxed. The special quasirandom structure lies at +18.0. The mean over all arrangements is +15.7.
